# Phonon polaritons: Na2Li2TiSiF12, polymorph S40

The nominal charges in Na2Li2TiSiF12 are Na +1, Li +1, Ti +4, Si +4 and F -1.

The modes are from r²SCAN+rVV10, and the response to a field from r²SCAN, in our DFT code.

Light and a polar vibration of the same frequency mix into a phonon polariton. Its wave vector is k = 2πν√ε(ν), where ε(ν) is ε∞ plus each mode's S/(ν₀² − ν²). The strengths S follow from the Born charges and the modes, and are printed in the log of the infrared spectrum.

With ε∞ of 2.084, 2.080 and 2.095 along x, y and z, and without damping, these give the following. A dash marks a negative permittivity, at which no wave travels. Only the diagonal is used, which is approximate in a crystal of this low symmetry.

| cm⁻¹ | ε xx | ε yy | ε zz | k/2π along x, y, z's fields (cm⁻¹) |
| --- | --- | --- | --- | --- |
| 15.4 | 5.69 | 7.04 | 6.69 | 37 41 40 |
| 30.4 | 5.75 | 7.16 | 6.76 | 73 81 79 |
| 45.4 | 5.85 | 7.41 | 6.89 | 110 124 119 |
| 60.4 | 6.01 | 7.90 | 7.12 | 148 170 161 |
| 75.4 | 6.28 | 9.47 | 7.64 | 189 232 208 |
| 90.4 | 6.60 | 2.86 | 6.70 | 232 153 234 |
| 105.4 | 7.01 | 7.44 | 7.40 | 279 288 287 |
| 120.4 | 4.59 | 11.67 | 10.61 | 258 411 392 |
| 135.4 | 10.83 | 4.04 | 8.74 | 446 272 400 |
| 150.4 | -0.42 | 12.80 | 10.82 | – 538 495 |
| 165.4 | 5.44 | 17.60 | 13.49 | 386 694 608 |
| 180.4 | 5.52 | -0.31 | -7.59 | 424 – – |
| 195.4 | 9.51 | 4.30 | 4.67 | 603 405 422 |
| 210.4 | 16.17 | 6.44 | 7.20 | 846 534 565 |
| 225.4 | -7.51 | -0.83 | 5.80 | – – 543 |
| 240.4 | -8.51 | 5.81 | 10.73 | – 580 788 |
| 255.4 | 0.10 | 13.14 | -4.87 | 80 926 – |
| 270.4 | 1.24 | 3.28 | -57.47 | 302 490 – |
| 285.4 | 3.11 | 7.94 | 1.43 | 503 804 341 |
| 300.4 | -0.22 | 10.28 | 28.85 | – 963 1613 |
| 315.4 | 2.52 | -17.01 | -8.40 | 500 – – |
| 330.4 | 3.69 | -14.27 | -3.64 | 634 – – |
| 345.4 | 6.27 | 51.89 | 0.06 | 865 2488 87 |
| 360.4 | 9.07 | -2.45 | 1.88 | 1085 – 494 |
| 375.4 | -0.36 | -0.99 | 3.25 | – – 677 |
| 390.4 | 2.93 | -10.79 | 7.57 | 669 – 1074 |
| 405.4 | -1.85 | -2.63 | -28.93 | – – – |
| 420.4 | 1.59 | -3.09 | -1.59 | 530 – – |
| 435.4 | 2.63 | -0.63 | 0.38 | 706 – 267 |
| 450.4 | 3.82 | 0.39 | 1.73 | 880 282 592 |
| 465.4 | 2.26 | -0.07 | 4.41 | 699 – 978 |
| 480.4 | 2.39 | 1.45 | -946.70 | 742 578 – |
| 495.4 | 3.57 | 2.26 | 1.35 | 937 745 575 |
| 510.4 | -4.42 | 0.23 | -0.63 | – 247 – |
| 525.4 | 4.56 | 1.94 | 2.56 | 1122 732 840 |
| 540.4 | 7.39 | 1.81 | 3.63 | 1469 727 1029 |
| 555.4 | 17.02 | 3.15 | 5.37 | 2291 985 1287 |
| 570.4 | -23.51 | 4.17 | 6.74 | – 1164 1481 |
| 585.4 | -2.27 | 2.06 | 40.65 | – 841 3732 |
| 600.4 | -2.25 | 9.86 | -6.53 | – 1885 – |
| 615.4 | -0.45 | -6.94 | -12.91 | – – – |
| 630.4 | 1.54 | -108.31 | -1.30 | 783 – – |
| 645.4 | 0.75 | -5.53 | -0.12 | 558 – – |
| 660.4 | 1.66 | -1.63 | 0.72 | 851 – 561 |
| 675.4 | 2.57 | -1.14 | 1.45 | 1082 – 815 |
| 690.4 | 4.20 | -0.37 | 2.40 | 1416 – 1069 |
| 705.4 | 10.46 | 0.18 | 4.53 | 2282 301 1501 |
| 720.4 | -10.33 | 0.69 | 5.27 | – 599 1653 |
| 735.4 | -5.53 | 0.89 | -13.97 | – 695 – |
| 750.4 | -1.64 | 1.70 | -2.90 | – 978 – |
| 765.4 | -6.28 | 3.27 | -2.08 | – 1383 – |
| 780.4 | -0.56 | -10.89 | -0.57 | – – – |
| 795.4 | -0.10 | -1.22 | -0.14 | – – – |
| 810.4 | 0.19 | -0.23 | 0.16 | 355 – 320 |
| 825.4 | 0.40 | 0.20 | 0.37 | 523 365 501 |
| 840.4 | 0.56 | 0.45 | 0.53 | 631 561 614 |
| 855.4 | 0.69 | 0.62 | 0.67 | 713 673 698 |
| 870.4 | 0.80 | 0.75 | 0.78 | 780 754 767 |
| 885.4 | 0.90 | 0.86 | 0.87 | 838 819 826 |
| 900.4 | 0.98 | 0.94 | 0.95 | 890 875 878 |
| 915.4 | 1.05 | 1.02 | 1.02 | 936 924 925 |
| 930.4 | 1.11 | 1.08 | 1.08 | 979 968 968 |
| 945.4 | 1.16 | 1.14 | 1.14 | 1020 1009 1009 |
| 960.4 | 1.21 | 1.19 | 1.19 | 1058 1048 1047 |
| 975.4 | 1.26 | 1.24 | 1.23 | 1094 1084 1084 |
| 990.4 | 1.30 | 1.28 | 1.28 | 1128 1119 1118 |
| 1005.4 | 1.34 | 1.31 | 1.31 | 1162 1153 1152 |
| 1020.4 | 1.37 | 1.35 | 1.35 | 1194 1185 1185 |

Where some of the whole tensor's principal values are negative and others positive the crystal is hyperbolic, and guides light on cones. These are the ranges over which the number of negative values stays the same, leaving out those narrower than 3 cm⁻¹:

| From (cm⁻¹) | To (cm⁻¹) | Signs |
| --- | --- | --- |
| 147 | 151 | one principal value negative |
| 170 | 175 | one principal value negative |
| 181 | 184 | one principal value negative |
| 222 | 226 | two negative |
| 234 | 247 | one principal value negative |
| 247 | 253 | one principal value negative |
| 273 | 278 | one principal value negative |
| 279 | 286 | one principal value negative |
| 297 | 301 | one principal value negative |
| 303 | 314 | one principal value negative |
| 314 | 317 | two negative |
| 317 | 323 | one principal value negative |
| 327 | 335 | two negative |
| 335 | 345 | one principal value negative |
| 347 | 352 | one principal value negative |
| 354 | 363 | one principal value negative |
| 367 | 372 | one principal value negative |
| 373 | 376 | two negative |
| 381 | 384 | one principal value negative |
| 384 | 394 | two negative |
| 395 | 400 | two negative |
| 408 | 411 | two negative |
| 417 | 424 | two negative |
| 425 | 432 | two negative |
| 432 | 444 | one principal value negative |
| 471 | 478 | one principal value negative |
| 480 | 485 | one principal value negative |
| 487 | 491 | one principal value negative |
| 510 | 513 | one principal value negative |
| 565 | 584 | one principal value negative |
| 588 | 610 | two negative |
| 611 | 614 | two negative |
| 614 | 618 | all three negative |
| 620 | 629 | one principal value negative |
| 630 | 633 | two negative |
| 634 | 638 | all three negative |
| 638 | 647 | two negative |
| 648 | 661 | one principal value negative |
| 661 | 700 | one principal value negative |
| 714 | 730 | one principal value negative |
| 731 | 760 | two negative |
| 761 | 764 | one principal value negative |
| 765 | 777 | two negative |
| 777 | 799 | all three negative |
| 799 | 803 | two negative |
| 803 | 817 | one principal value negative |

A flat face binds a surface polariton near where ε rises through −1, and a small sphere resonates where it rises through −2. Taking each axis as if it were isotropic, and leaving out crossings that lie within 1 cm⁻¹ of a mode with strength along that axis:

| Axis | ε = −1 (cm⁻¹) | ε = −2 (cm⁻¹) |
| --- | --- | --- |
| x | 118, 150, 207, 227, 252, 264, 300, 353, 375, 385, 399, 406, 464, 474, 511, 586, 610, 636, 727, 756, 773 | 150, 227, 249, 263, 299, 353, 374, 384, 398, 405, 464, 474, 511, 586, 602, 635, 727, 748, 768 |
| y | 88, 133, 155, 177, 180, 205, 225, 265, 317, 334, 362, 375, 414, 431, 464, 505, 509, 618, 678, 797 | 88, 133, 155, 176, 205, 225, 264, 317, 334, 361, 375, 406, 410, 413, 424, 504, 617, 665, 790 |
| z | 184, 203, 256, 278, 284, 298, 311, 322, 339, 369, 397, 423, 427, 475, 484, 510, 609, 632, 635, 716, 763, 771 | 183, 256, 278, 283, 298, 311, 321, 335, 397, 419, 474, 483, 608, 626, 716, 756 |

With a break of under 0.5 cm⁻¹ taken as none, the widest band in which ε is under −1 is 730.6–756.0 cm⁻¹ along x, 628.9–677.6 cm⁻¹ along y and 730.6–763.4 cm⁻¹ along z. Such a band can end within 1 cm⁻¹ of a mode, and so at a crossing that the table leaves out.

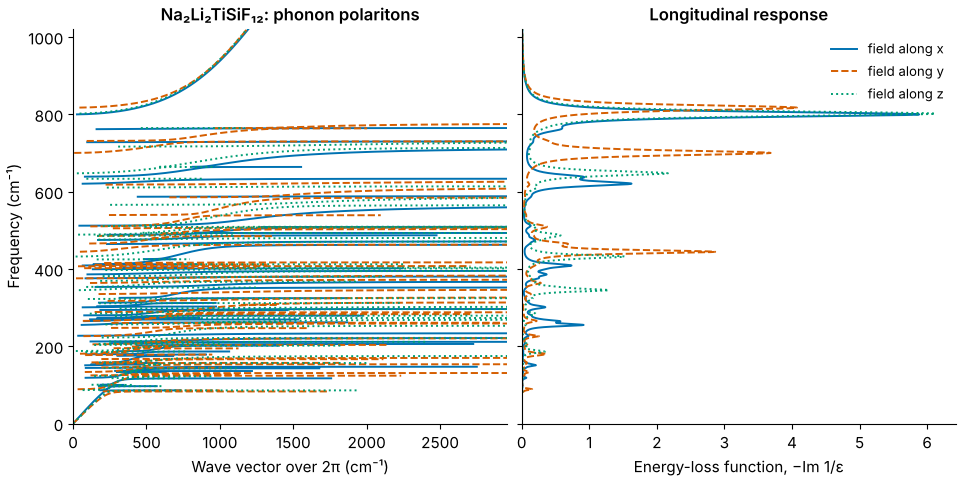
Left: the dispersion of light in polymorph S40 of Na2Li2TiSiF12, without damping, for a field along each Cartesian axis. No wave travels where a curve is missing. Right: the energy-loss function with the assumed widths, which peaks at the longitudinal frequencies.

The widest ranges over which it is hyperbolic without a break, on a grid with steps of 0.17 cm⁻¹, are 565–614, 731–777 and 405–444 cm⁻¹.
